# The statistical mechanics of CeV3SbF20

The nominal charges in CeV3SbF20 are Ce +3, V +4, Sb +5 and F -1. This works out the orderings within each of its polymorphs, which polymorph is lowest at each temperature, and whether it would split into other compounds. These energies come from a learned interatomic potential, not from DFT, and are for static structures at zero pressure. Heights are in meV per atom above the lowest state that the search found. A structure is given by its space group, its conventional cell in Å and degrees, and one atom of each site, with its Wyckoff position and fractional coordinates. Wave vectors and meshes refer to the primitive cell that was calculated, which isn't always the one printed. An atom's neighbours are those within 1.2 times the distance of its nearest, with each distance scaled by the two atoms' covalent radii, and any within the sum of those radii.

## Exchanges

The energy in eV to exchange two atoms and relax, from the cheapest to the dearest exchange tried:
In S1, in a cell of 50 atoms: V with Sb, 0.65 to 1.47; V with Ce, 1.13 to 1.79; Sb with Ce, 3.24 to 3.36.
In S2, in a cell of 50 atoms: V with Sb, 0.38 to 1.35; V with Ce, 0.94 to 1.58; Sb with Ce, 2.60 to 3.02.
In S5, in a cell of 50 atoms: V with Sb, 0.51 to 1.38; V with Ce, 1.34 to 2.71; Sb with Ce, 2.98 to 3.12.
In S6, in a cell of 50 atoms: V with Sb, 0.71 to 1.09; V with Ce, 1.25 to 1.79; Sb with Ce, 2.55 to 2.71.
In S7, in a cell of 50 atoms: V with Sb, 0.52 to 1.58; V with Ce, 0.80 to 2.10; Sb with Ce, 2.41 to 3.18.

## Framework F1

Framework F1 was taken from state S2. In its cell of 50 atoms, V and Sb share sites, which gives 28 arrangements. With the shared sites taken as alike it has space group P1, and 1 symmetry operations map the cell on itself. Symmetry leaves 28 distinct ones, and all were relaxed.

At 300 K, kT = 0.02585 eV. For F1, the 10 largest terms g exp(−ΔE/kT), with ΔE in eV for the cell of 50 atoms above its lowest ordering, and g the number of arrangements that an ordering stands for:
1 × exp(−0.0000/0.02585) = 1
1 × exp(−0.3839/0.02585) = 3.554e-07
1 × exp(−0.4678/0.02585) = 1.385e-08
1 × exp(−1.0471/0.02585) = 2.562e-18
1 × exp(−1.0937/0.02585) = 4.233e-19
1 × exp(−1.1115/0.02585) = 2.126e-19
1 × exp(−1.1235/0.02585) = 1.337e-19
1 × exp(−1.1305/0.02585) = 1.022e-19
1 × exp(−1.1982/0.02585) = 7.432e-21
1 × exp(−1.2307/0.02585) = 2.118e-21
The other 18 orderings add 0.
Z = 1, so F = −kT ln Z = 0.0000 eV for the cell, or 0.00 meV/atom. The mean ΔE is 0.0000 eV, so S = ln Z + ⟨ΔE⟩/kT = 0.000 + 0.000 = 0.000 k for the cell, against ln 28 = 3.332 k for a random arrangement.

At 900 K, kT = 0.07756 eV. For F1, the 10 largest terms g exp(−ΔE/kT), with ΔE in eV for the cell of 50 atoms above its lowest ordering, and g the number of arrangements that an ordering stands for:
1 × exp(−0.0000/0.07756) = 1
1 × exp(−0.3839/0.07756) = 0.007084
1 × exp(−0.4678/0.07756) = 0.002401
1 × exp(−1.0471/0.07756) = 1.368e-06
1 × exp(−1.0937/0.07756) = 7.508e-07
1 × exp(−1.1115/0.07756) = 5.969e-07
1 × exp(−1.1235/0.07756) = 5.113e-07
1 × exp(−1.1305/0.07756) = 4.675e-07
1 × exp(−1.1982/0.07756) = 1.952e-07
1 × exp(−1.2307/0.07756) = 1.284e-07
The other 18 orderings add 2.165e-07.
Z = 1.009, so F = −kT ln Z = -0.0007 eV for the cell, or -0.01 meV/atom. The mean ΔE is 0.0038 eV, so S = ln Z + ⟨ΔE⟩/kT = 0.009 + 0.049 = 0.059 k for the cell, against ln 28 = 3.332 k for a random arrangement.

For F1 against temperature: the mean energy and the free energy of the arrangements (meV/atom above the lowest state, without vibrations), their entropy and heat capacity (k per atom), the lowest ordering's share, and the Warren–Cowley parameters of nearest shared sites (V-Sb), which are negative where unlike neighbours are commoner than by chance. Where the atoms' sizes differ much, that shell can miss the longer bonds, and since the parameters are normalised by the overall composition they can then pass their usual bounds. An ordering's symmetry copies count as arrangements here. A random arrangement's entropy is 0.067 k per atom.
100 K: E +2.2, F +2.2, S 0.000, C 0.000, lowest 100%, α 0.33
200 K: E +2.2, F +2.2, S 0.000, C 0.000, lowest 100%, α 0.33
300 K: E +2.2, F +2.2, S 0.000, C 0.000, lowest 100%, α 0.33
450 K: E +2.2, F +2.2, S 0.000, C 0.000, lowest 100%, α 0.33
600 K: E +2.3, F +2.2, S 0.000, C 0.001, lowest 100%, α 0.33
750 K: E +2.3, F +2.2, S 0.000, C 0.003, lowest 100%, α 0.33
900 K: E +2.3, F +2.2, S 0.001, C 0.005, lowest 99%, α 0.33
1050 K: E +2.4, F +2.2, S 0.002, C 0.008, lowest 98%, α 0.33
1200 K: E +2.5, F +2.2, S 0.003, C 0.011, lowest 97%, α 0.32
1500 K: E +2.9, F +2.0, S 0.006, C 0.016, lowest 93%, α 0.31
1800 K: E +3.3, F +1.8, S 0.010, C 0.020, lowest 88%, α 0.29

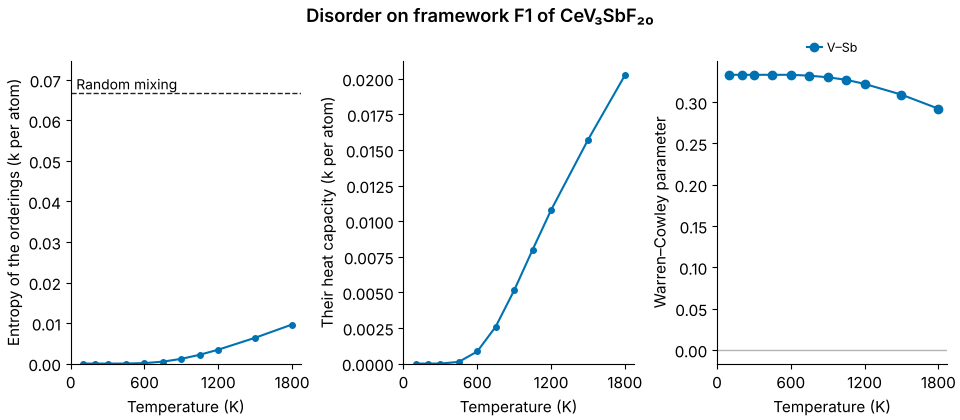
The orderings of framework F1 in equilibrium, without vibrations. Their entropy is 0.000 k per atom at 300 K and 0.001 at 900 K, against 0.067 for random mixing. A negative Warren–Cowley parameter means that unlike neighbours are commoner than by chance.

The lowest ordering of F1:
P1; a 5.520, b 9.754, c 13.402, α 83.3, β 83.1, γ 80.3
Ce 0.421 0.621 0.469
Ce 0.933 0.109 0.964
V 0.372 0.094 0.192
V 0.879 0.906 0.337
V 0.000 0.306 0.521
V 0.860 0.582 0.697
V 0.375 0.395 0.839
V 0.492 0.798 0.027
Sb 0.225 0.973 0.680
Sb 0.742 0.482 0.190
F 0.706 0.768 0.403
F 0.083 0.040 0.266
F 0.233 0.806 0.762
F 0.417 0.886 0.573
F 0.284 0.933 0.954
F 0.432 0.914 0.144
F 0.750 0.232 0.574
F 0.011 0.067 0.785
F 0.945 0.954 0.624
F 0.558 0.014 0.297
F 0.167 0.798 0.379
F 0.487 0.021 0.734
F 0.060 0.650 0.585
F 0.824 0.010 0.434
F 0.111 0.226 0.415
F 0.213 0.155 0.601
F 0.269 0.411 0.493
F 0.299 0.254 0.231
F 0.899 0.843 0.221
F 0.594 0.602 0.619
F 0.118 0.294 0.879
F 0.669 0.490 0.801
F 0.751 0.313 0.269
F 0.952 0.408 0.083
F 0.798 0.455 0.459
F 0.956 0.405 0.646
F 0.245 0.726 0.085
F 0.513 0.571 0.293
F 0.474 0.459 0.126
F 0.138 0.538 0.769
F 0.586 0.251 0.905
F 0.992 0.535 0.249
F 0.660 0.131 0.113
F 0.310 0.499 0.936
F 0.610 0.705 0.927
F 0.714 0.668 0.113
F 0.747 0.911 0.991
F 0.768 0.740 0.738
F 0.444 0.331 0.722
F 0.196 0.143 0.078
Ce has 7 F at 2.31–2.45 Å; V has 6 F at 1.67–2.01 Å; Sb has 6 F at 1.84–1.97 Å.
Volume 14.05 Å³/atom. Energy +2.2 meV/atom.

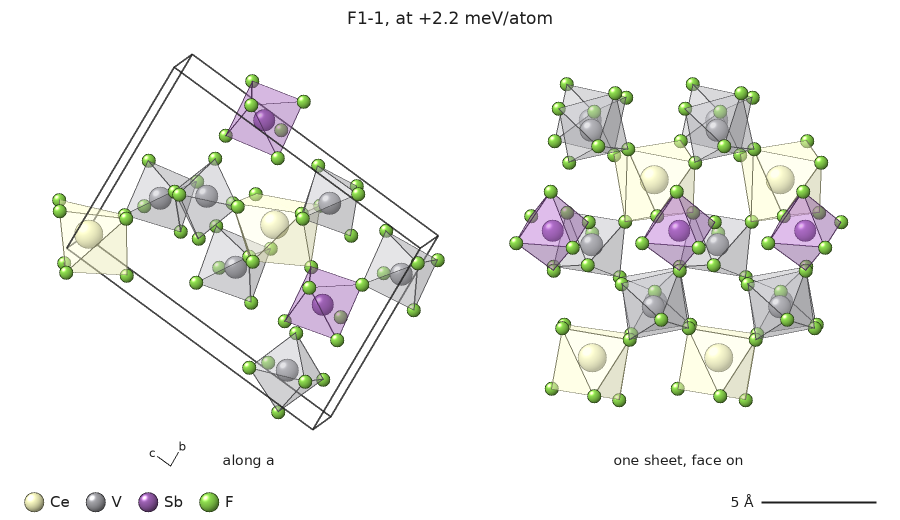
F1-1, at +2.2 meV/atom, seen along a (left) and as one sheet, face on (right), with its conventional cell outlined. Polyhedra are drawn round Ce, V and Sb.

The special quasirandom structure of F1, relaxed:
P1; a 5.511, b 9.898, c 13.383, α 83.7, β 82.7, γ 79.9
Ce 0.416 0.656 0.478
Ce 0.947 0.089 0.954
V 0.373 0.097 0.183
V 0.880 0.919 0.331
V 0.847 0.586 0.709
V 0.377 0.381 0.840
V 0.501 0.789 0.032
V 0.219 0.946 0.679
Sb 0.019 0.317 0.521
Sb 0.734 0.487 0.203
F 0.709 0.780 0.395
F 0.082 0.051 0.262
F 0.229 0.789 0.754
F 0.388 0.851 0.566
F 0.307 0.917 0.951
F 0.428 0.915 0.143
F 0.737 0.240 0.553
F 0.025 0.042 0.788
F 0.955 0.967 0.619
F 0.560 0.026 0.290
F 0.165 0.812 0.376
F 0.478 0.005 0.705
F 0.044 0.644 0.593
F 0.815 0.019 0.431
F 0.117 0.247 0.399
F 0.218 0.171 0.589
F 0.282 0.424 0.496
F 0.301 0.258 0.216
F 0.907 0.855 0.214
F 0.590 0.593 0.631
F 0.124 0.280 0.875
F 0.672 0.483 0.807
F 0.730 0.321 0.281
F 0.948 0.413 0.096
F 0.817 0.479 0.467
F 0.956 0.397 0.650
F 0.245 0.726 0.089
F 0.508 0.577 0.308
F 0.465 0.472 0.138
F 0.128 0.528 0.775
F 0.594 0.239 0.898
F 0.986 0.537 0.263
F 0.662 0.126 0.101
F 0.312 0.480 0.941
F 0.626 0.684 0.939
F 0.710 0.671 0.128
F 0.761 0.894 0.994
F 0.760 0.742 0.749
F 0.451 0.333 0.719
F 0.196 0.137 0.070
Ce has 7 or 8 F at 2.29–2.57 Å; V has 5 or 6 F at 1.66–2.07 Å, not counting any longer bonds; Sb has 6 F at 1.83–1.97 Å.
Volume 14.20 Å³/atom. Energy +9.9 meV/atom.

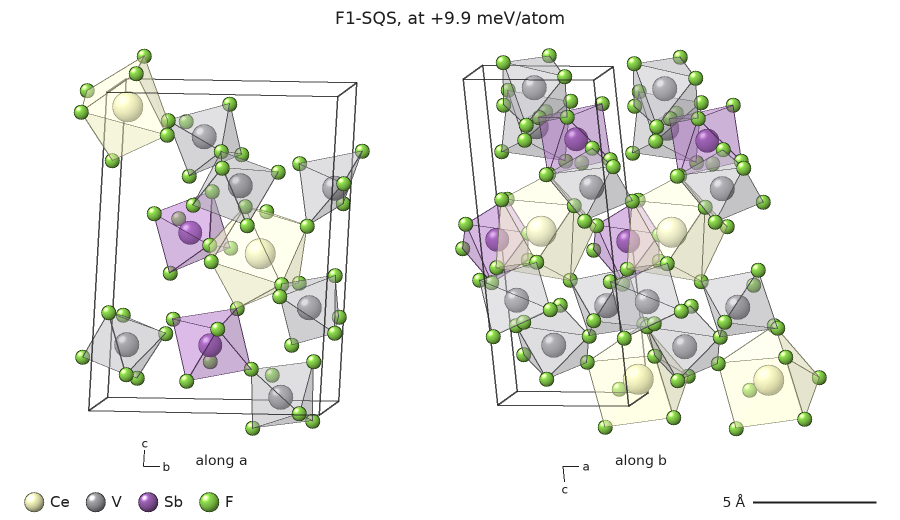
F1-SQS, at +9.9 meV/atom, seen along a (left) and along b (right), with its conventional cell outlined. Polyhedra are drawn round Ce, V and Sb.

## Framework F2

Framework F2 was taken from state S5. In its cell of 50 atoms, V and Sb share sites, which gives 28 arrangements. With the shared sites taken as alike it has space group P-1, and 2 symmetry operations map the cell on itself. Symmetry leaves 16 distinct ones, and all were relaxed.

At 300 K, kT = 0.02585 eV. For F2, the 10 largest terms g exp(−ΔE/kT), with ΔE in eV for the cell of 50 atoms above its lowest ordering, and g the number of arrangements that an ordering stands for:
1 × exp(−0.0000/0.02585) = 1
2 × exp(−0.3238/0.02585) = 7.268e-06
2 × exp(−0.5066/0.02585) = 6.161e-09
1 × exp(−0.5665/0.02585) = 3.042e-10
2 × exp(−0.8495/0.02585) = 1.072e-14
2 × exp(−0.8679/0.02585) = 5.249e-15
1 × exp(−0.9554/0.02585) = 8.895e-17
2 × exp(−1.1675/0.02585) = 4.884e-20
2 × exp(−1.3577/0.02585) = 3.103e-23
2 × exp(−1.3798/0.02585) = 1.323e-23
The other 6 orderings add 0.
Z = 1, so F = −kT ln Z = 0.0000 eV for the cell, or 0.00 meV/atom. The mean ΔE is 0.0000 eV, so S = ln Z + ⟨ΔE⟩/kT = 0.000 + 0.000 = 0.000 k for the cell, against ln 28 = 3.332 k for a random arrangement.

At 900 K, kT = 0.07756 eV. For F2, the 10 largest terms g exp(−ΔE/kT), with ΔE in eV for the cell of 50 atoms above its lowest ordering, and g the number of arrangements that an ordering stands for:
1 × exp(−0.0000/0.07756) = 1
2 × exp(−0.3238/0.07756) = 0.03075
2 × exp(−0.5066/0.07756) = 0.00291
1 × exp(−0.5665/0.07756) = 0.0006726
2 × exp(−0.8495/0.07756) = 3.5e-05
2 × exp(−0.8679/0.07756) = 2.759e-05
1 × exp(−0.9554/0.07756) = 4.464e-06
2 × exp(−1.1675/0.07756) = 5.802e-07
2 × exp(−1.3577/0.07756) = 4.988e-08
2 × exp(−1.3798/0.07756) = 3.754e-08
The other 6 orderings add 5.489e-08.
Z = 1.034, so F = −kT ln Z = -0.0026 eV for the cell, or -0.05 meV/atom. The mean ΔE is 0.0115 eV, so S = ln Z + ⟨ΔE⟩/kT = 0.034 + 0.148 = 0.182 k for the cell, against ln 28 = 3.332 k for a random arrangement.

For F2 against temperature: the mean energy and the free energy of the arrangements (meV/atom above the lowest state, without vibrations), their entropy and heat capacity (k per atom), the lowest ordering's share, and the Warren–Cowley parameters of nearest shared sites (V-Sb), which are negative where unlike neighbours are commoner than by chance. Where the atoms' sizes differ much, that shell can miss the longer bonds, and since the parameters are normalised by the overall composition they can then pass their usual bounds. An ordering's symmetry copies count as arrangements here. A random arrangement's entropy is 0.067 k per atom.
100 K: E +3.5, F +3.5, S 0.000, C 0.000, lowest 100%, α -0.33
200 K: E +3.5, F +3.5, S 0.000, C 0.000, lowest 100%, α -0.33
300 K: E +3.5, F +3.5, S 0.000, C 0.000, lowest 100%, α -0.33
450 K: E +3.5, F +3.5, S 0.000, C 0.001, lowest 100%, α -0.33
600 K: E +3.5, F +3.5, S 0.001, C 0.003, lowest 100%, α -0.33
750 K: E +3.6, F +3.5, S 0.002, C 0.008, lowest 99%, α -0.33
900 K: E +3.7, F +3.4, S 0.004, C 0.013, lowest 97%, α -0.33
1050 K: E +3.9, F +3.4, S 0.006, C 0.019, lowest 94%, α -0.33
1200 K: E +4.2, F +3.3, S 0.009, C 0.023, lowest 90%, α -0.33
1500 K: E +4.9, F +3.0, S 0.015, C 0.030, lowest 82%, α -0.33
1800 K: E +5.7, F +2.5, S 0.021, C 0.033, lowest 73%, α -0.33

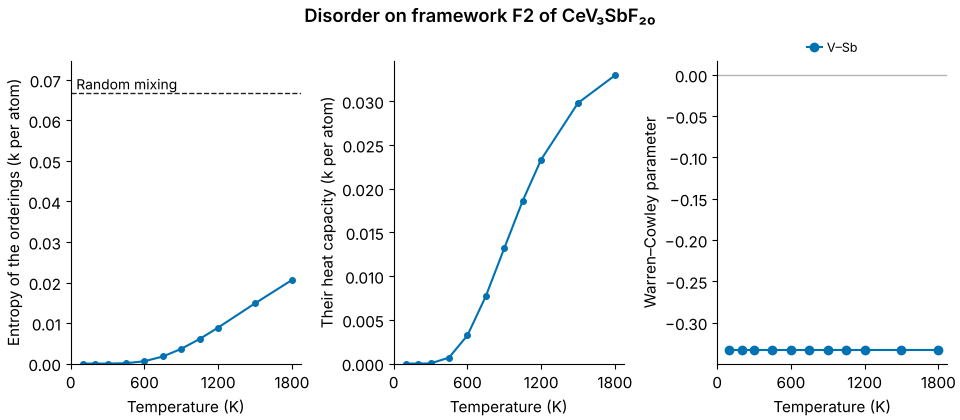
The orderings of framework F2 in equilibrium, without vibrations. Their entropy is 0.000 k per atom at 300 K and 0.004 at 900 K, against 0.067 for random mixing. A negative Warren–Cowley parameter means that unlike neighbours are commoner than by chance.

The lowest ordering of F2:
P-1; a 6.687, b 9.895, c 11.174, α 82.6, β 90.0, γ 80.7
Ce 2i 0.253 0.489 0.259
V 2i 0.716 0.696 0.250
V 2i 0.811 0.326 0.422
V 2i 0.196 0.681 0.899
Sb 2i 0.444 0.064 0.201
F 2i 0.322 0.042 0.059
F 2i 0.733 0.030 0.709
F 2i 0.258 0.605 0.055
F 2i 0.786 0.426 0.549
F 2i 0.793 0.511 0.316
F 2i 0.555 0.333 0.736
F 2i 0.712 0.759 0.787
F 2i 0.432 0.584 0.853
F 2i 0.021 0.564 0.879
F 2i 0.080 0.345 0.404
F 2i 0.533 0.366 0.392
F 2i 0.164 0.829 0.497
F 2i 0.973 0.185 0.065
F 2i 0.619 0.168 0.102
F 2i 0.408 0.920 0.664
F 2i 0.997 0.692 0.238
F 2i 0.364 0.100 0.816
F 2i 0.702 0.676 0.099
F 2i 0.294 0.239 0.614
F 2i 0.844 0.255 0.270
Ce has 9 F at 2.35–2.56 Å; V has 6 F at 1.67–2.09 Å; Sb has 6 F at 1.84–1.93 Å.
Volume 14.47 Å³/atom. Energy +3.5 meV/atom.

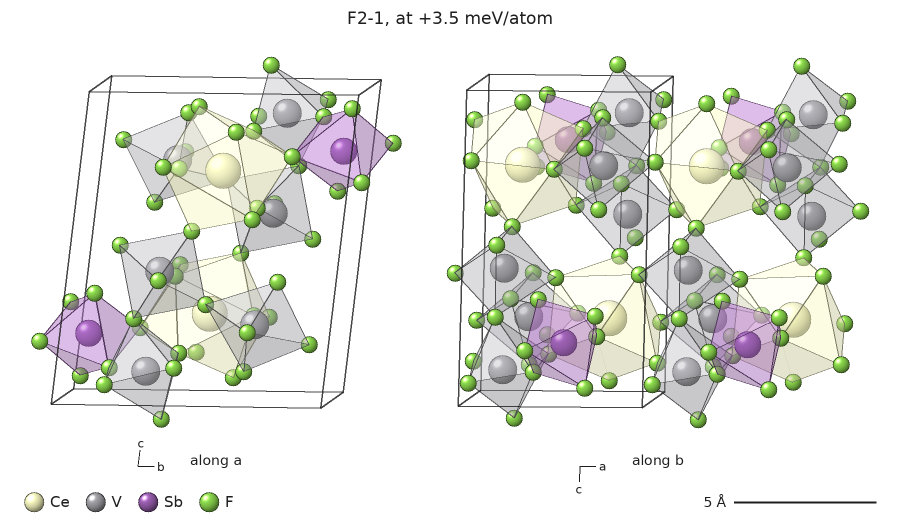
F2-1, at +3.5 meV/atom, seen along a (left) and along b (right), with its conventional cell outlined. Polyhedra are drawn round Ce, V and Sb.

The special quasirandom structure of F2, relaxed:
P1; a 6.745, b 10.103, c 11.236, α 81.4, β 89.7, γ 79.0
Ce 0.257 0.471 0.253
Ce 0.753 0.502 0.759
V 0.310 0.286 0.755
V 0.802 0.331 0.436
V 0.195 0.681 0.899
V 0.807 0.312 0.116
V 0.454 0.076 0.202
V 0.551 0.914 0.791
Sb 0.693 0.709 0.238
Sb 0.186 0.672 0.577
F 0.363 0.072 0.061
F 0.723 0.992 0.703
F 0.247 0.601 0.055
F 0.769 0.438 0.555
F 0.757 0.524 0.320
F 0.576 0.322 0.747
F 0.688 0.738 0.777
F 0.308 0.243 0.234
F 0.417 0.574 0.843
F 0.025 0.561 0.870
F 0.057 0.366 0.409
F 0.527 0.370 0.402
F 0.138 0.839 0.483
F 0.004 0.188 0.095
F 0.634 0.192 0.102
F 0.373 0.919 0.678
F 0.466 0.653 0.596
F 0.915 0.654 0.588
F 0.979 0.433 0.140
F 0.573 0.428 0.157
F 0.837 0.182 0.525
F 0.995 0.802 0.923
F 0.979 0.690 0.237
F 0.227 0.497 0.674
F 0.373 0.103 0.806
F 0.422 0.683 0.248
F 0.297 0.977 0.283
F 0.639 0.931 0.930
F 0.361 0.807 0.904
F 0.637 0.059 0.315
F 0.023 0.310 0.758
F 0.642 0.894 0.168
F 0.702 0.663 0.086
F 0.312 0.269 0.604
F 0.300 0.336 0.896
F 0.681 0.763 0.387
F 0.833 0.259 0.289
F 0.142 0.751 0.721
F 0.220 0.583 0.441
F 0.758 0.391 0.958
Ce has 9 F at 2.31–2.74 Å; V has 5 or 6 F at 1.66–2.08 Å (uncounted ones from 2.12); Sb has 6 F at 1.82–1.92 Å.
Volume 14.86 Å³/atom. Energy +26.8 meV/atom.

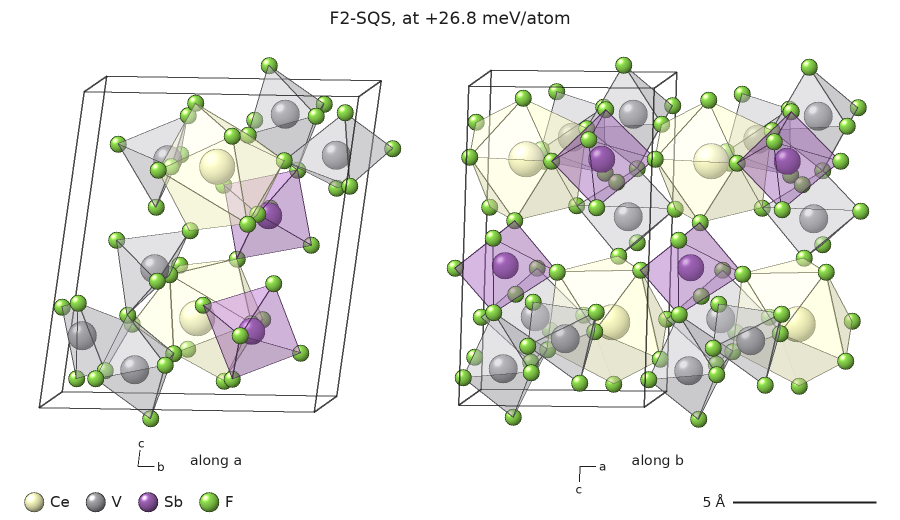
F2-SQS, at +26.8 meV/atom, seen along a (left) and along b (right), with its conventional cell outlined. Polyhedra are drawn round Ce, V and Sb.

## Framework F3

Framework F3 was taken from state S7. In its cell of 50 atoms, V and Sb share sites, which gives 28 arrangements. With the shared sites taken as alike it has space group P1, and 1 symmetry operations map the cell on itself. Symmetry leaves 28 distinct ones, and all were relaxed.

At 300 K, kT = 0.02585 eV. For F3, the 10 largest terms g exp(−ΔE/kT), with ΔE in eV for the cell of 50 atoms above its lowest ordering, and g the number of arrangements that an ordering stands for:
1 × exp(−0.0000/0.02585) = 1
1 × exp(−0.5196/0.02585) = 1.87e-09
1 × exp(−0.7472/0.02585) = 2.803e-13
1 × exp(−0.8433/0.02585) = 6.824e-15
1 × exp(−1.1377/0.02585) = 7.733e-20
1 × exp(−1.1442/0.02585) = 5.99e-20
1 × exp(−1.1692/0.02585) = 2.278e-20
1 × exp(−1.1873/0.02585) = 1.133e-20
1 × exp(−1.2774/0.02585) = 3.472e-22
1 × exp(−1.3361/0.02585) = 3.585e-23
The other 18 orderings add 0.
Z = 1, so F = −kT ln Z = 0.0000 eV for the cell, or 0.00 meV/atom. The mean ΔE is 0.0000 eV, so S = ln Z + ⟨ΔE⟩/kT = 0.000 + 0.000 = 0.000 k for the cell, against ln 28 = 3.332 k for a random arrangement.

At 900 K, kT = 0.07756 eV. For F3, the 10 largest terms g exp(−ΔE/kT), with ΔE in eV for the cell of 50 atoms above its lowest ordering, and g the number of arrangements that an ordering stands for:
1 × exp(−0.0000/0.07756) = 1
1 × exp(−0.5196/0.07756) = 0.001232
1 × exp(−0.7472/0.07756) = 6.544e-05
1 × exp(−0.8433/0.07756) = 1.897e-05
1 × exp(−1.1377/0.07756) = 4.26e-07
1 × exp(−1.1442/0.07756) = 3.913e-07
1 × exp(−1.1692/0.07756) = 2.835e-07
1 × exp(−1.1873/0.07756) = 2.246e-07
1 × exp(−1.2774/0.07756) = 7.029e-08
1 × exp(−1.3361/0.07756) = 3.297e-08
The other 18 orderings add 3.586e-08.
Z = 1.001, so F = −kT ln Z = -0.0001 eV for the cell, or 0.00 meV/atom. The mean ΔE is 0.0007 eV, so S = ln Z + ⟨ΔE⟩/kT = 0.001 + 0.009 = 0.010 k for the cell, against ln 28 = 3.332 k for a random arrangement.

For F3 against temperature: the mean energy and the free energy of the arrangements (meV/atom above the lowest state, without vibrations), their entropy and heat capacity (k per atom), the lowest ordering's share, and the Warren–Cowley parameters of nearest shared sites (V-Sb), which are negative where unlike neighbours are commoner than by chance. Where the atoms' sizes differ much, that shell can miss the longer bonds, and since the parameters are normalised by the overall composition they can then pass their usual bounds. An ordering's symmetry copies count as arrangements here. A random arrangement's entropy is 0.067 k per atom.
100 K: E +5.3, F +5.3, S 0.000, C 0.000, lowest 100%, α 0.41
200 K: E +5.3, F +5.3, S 0.000, C 0.000, lowest 100%, α 0.41
300 K: E +5.3, F +5.3, S 0.000, C 0.000, lowest 100%, α 0.41
450 K: E +5.3, F +5.3, S 0.000, C 0.000, lowest 100%, α 0.41
600 K: E +5.3, F +5.3, S 0.000, C 0.000, lowest 100%, α 0.41
750 K: E +5.3, F +5.3, S 0.000, C 0.000, lowest 100%, α 0.41
900 K: E +5.3, F +5.3, S 0.000, C 0.001, lowest 100%, α 0.41
1050 K: E +5.4, F +5.3, S 0.001, C 0.003, lowest 100%, α 0.41
1200 K: E +5.4, F +5.3, S 0.001, C 0.005, lowest 99%, α 0.40
1500 K: E +5.6, F +5.3, S 0.003, C 0.010, lowest 98%, α 0.39
1800 K: E +5.9, F +5.2, S 0.005, C 0.017, lowest 95%, α 0.38

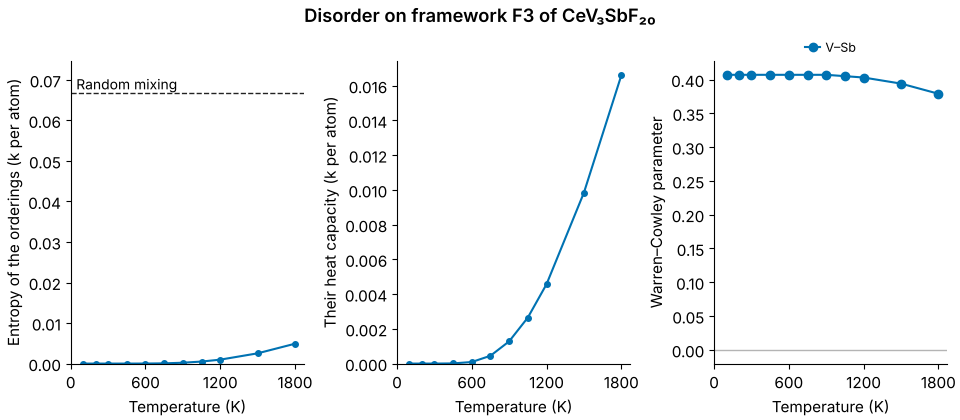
The orderings of framework F3 in equilibrium, without vibrations. Their entropy is 0.000 k per atom at 300 K and 0.000 at 900 K, against 0.067 for random mixing. A negative Warren–Cowley parameter means that unlike neighbours are commoner than by chance.

The lowest ordering of F3:
P1; a 8.060, b 8.329, c 11.073, α 82.3, β 78.7, γ 78.6
Ce 0.928 0.573 0.538
Ce 0.298 0.671 0.936
V 0.880 0.507 0.167
V 0.830 0.645 0.848
V 0.499 0.880 0.461
V 0.427 0.465 0.613
V 0.399 0.553 0.288
V 0.847 0.960 0.053
Sb 0.012 0.066 0.516
Sb 0.407 0.149 0.987
F 0.016 0.845 0.490
F 0.009 0.012 0.683
F 0.777 0.130 0.530
F 0.045 0.282 0.533
F 0.193 0.521 0.613
F 0.923 0.301 0.168
F 0.660 0.469 0.595
F 0.906 0.505 0.329
F 0.886 0.465 0.750
F 0.819 0.761 0.692
F 0.466 0.449 0.440
F 0.177 0.604 0.364
F 0.068 0.640 0.856
F 0.855 0.002 0.197
F 0.261 0.004 0.496
F 0.413 0.699 0.566
F 0.441 0.749 0.336
F 0.048 0.118 0.348
F 0.717 0.761 0.440
F 0.885 0.128 0.951
F 0.404 0.923 0.979
F 0.268 0.139 0.139
F 0.226 0.222 0.902
F 0.421 0.373 0.003
F 0.301 0.837 0.793
F 0.425 0.262 0.641
F 0.101 0.540 0.097
F 0.395 0.504 0.777
F 0.376 0.367 0.255
F 0.362 0.661 0.135
F 0.829 0.514 0.006
F 0.585 0.646 0.887
F 0.639 0.507 0.224
F 0.529 0.950 0.592
F 0.598 0.069 0.078
F 0.810 0.736 0.150
F 0.789 0.852 0.933
F 0.573 0.153 0.846
F 0.078 0.863 0.020
F 0.537 0.022 0.339
Ce has 9 F at 1.96–2.55 Å; V has 6 F at 1.68–2.07 Å; Sb has 6 F at 1.84–1.97 Å.
Volume 14.22 Å³/atom. Energy +5.3 meV/atom.

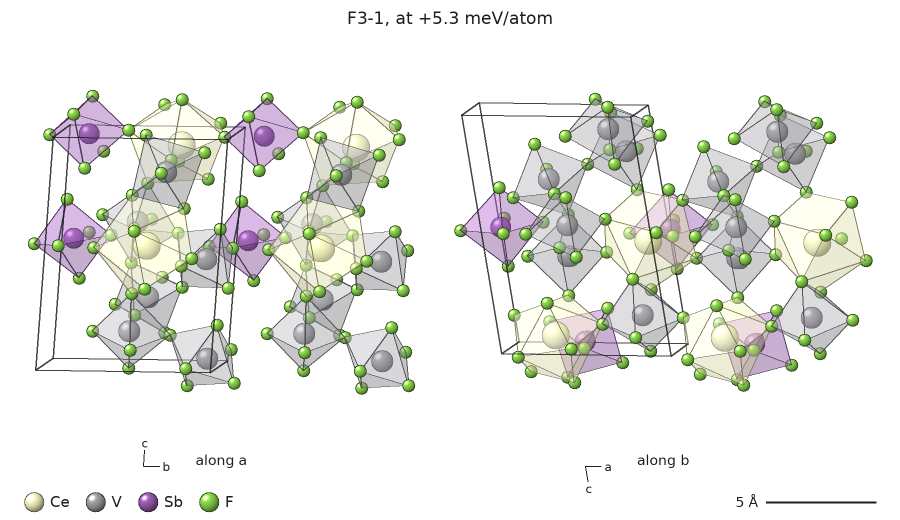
F3-1, at +5.3 meV/atom, seen along a (left) and along b (right), with its conventional cell outlined. Polyhedra are drawn round Ce, V and Sb.

The special quasirandom structure of F3, relaxed:
P1; a 8.054, b 8.129, c 11.035, α 82.4, β 82.0, γ 81.8
Ce 0.924 0.576 0.534
Ce 0.324 0.690 0.918
V 0.834 0.462 0.189
V 0.847 0.613 0.853
V 0.507 0.897 0.463
V 0.426 0.470 0.605
V 0.376 0.580 0.281
V 0.375 0.175 0.970
Sb 0.863 0.935 0.071
Sb 0.038 0.074 0.503
F 0.031 0.849 0.478
F 0.996 0.026 0.671
F 0.813 0.138 0.482
F 0.067 0.295 0.529
F 0.195 0.533 0.606
F 0.742 0.283 0.219
F 0.659 0.468 0.595
F 0.853 0.475 0.353
F 0.893 0.441 0.756
F 0.851 0.742 0.694
F 0.457 0.469 0.431
F 0.159 0.596 0.356
F 0.075 0.614 0.884
F 0.930 0.987 0.213
F 0.276 0.010 0.520
F 0.429 0.707 0.562
F 0.407 0.779 0.340
F 0.112 0.130 0.339
F 0.714 0.775 0.431
F 0.873 0.142 0.983
F 0.405 0.940 0.951
F 0.301 0.131 0.121
F 0.221 0.219 0.871
F 0.355 0.414 0.993
F 0.283 0.838 0.766
F 0.418 0.263 0.629
F 0.049 0.422 0.157
F 0.405 0.511 0.765
F 0.384 0.386 0.240
F 0.314 0.685 0.131
F 0.817 0.481 0.018
F 0.605 0.648 0.879
F 0.608 0.587 0.207
F 0.567 0.954 0.593
F 0.634 0.966 0.122
F 0.879 0.708 0.153
F 0.812 0.835 0.934
F 0.572 0.194 0.889
F 0.092 0.874 0.007
F 0.528 0.055 0.348
Ce has 8 or 9 F at 1.97–2.54 Å; V has 5 or 6 F at 1.68–2.09 Å, not counting any longer bonds; Sb has 6 F at 1.83–1.95 Å.
Volume 14.07 Å³/atom. Energy +13.5 meV/atom.

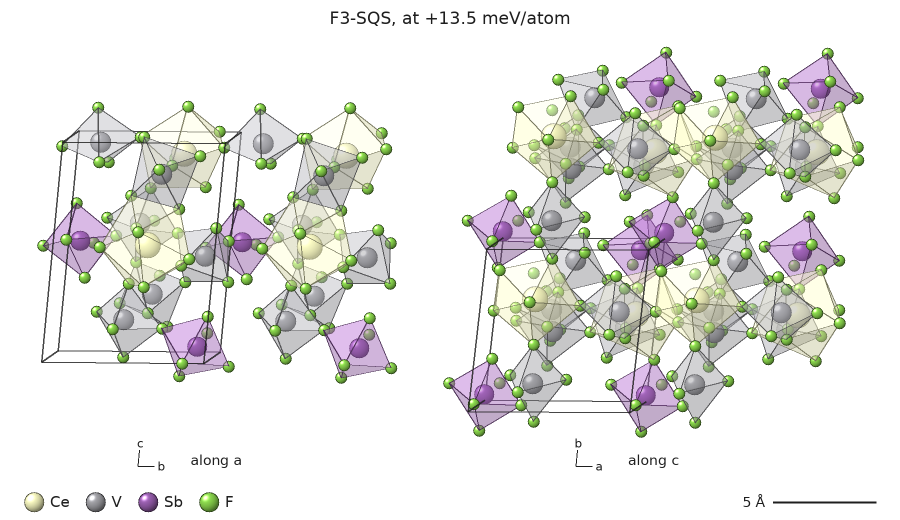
F3-SQS, at +13.5 meV/atom, seen along a (left) and along c (right), with its conventional cell outlined. Polyhedra are drawn round Ce, V and Sb.

## Competing phases

90 phases of these elements were relaxed in the same potential. They are known or predicted structures, some with an element swapped. The lowest mixture of them with the composition CeV3SbF20, by shares of the atoms, with formation energies in eV per atom:
0.4000 of VF4 (P21/c), -2.8413
0.1600 of VF3 (C2/c), -3.1296
0.2400 of SbF5 (I4/m), -2.2978
The mixture's formation energy is -2.9717 and that of the lowest state of CeV3SbF20 is -2.9691 eV per atom, so the crystal lies 2.5 meV/atom above the mixture at 0 K, without zero-point energy. A competing phase that the list lacks would raise that height.

Other phases, with the space group that each started in, its formation energy in eV per atom and its height in meV per atom above that mixture's plane:
VF3 (R-3c) -3.129, 0
VF3 (Pnma) -3.127, +2
SbF5 (C2/c) -2.294, +4
SbF5 (P-1) -2.294, +4
V2F7 (Imma) -2.962, +8
SbF5 (P21/c) -2.290, +8
VSbF10 (P-1) -2.457, +17
VF4 (P21/c) -2.824, +17
CeVF7 (P21/c) -3.546, +20
VF4 (Pnma) -2.822, +20
Sb7F29 (P21/c) -2.367, +32
VF4 (P21/c) -2.806, +36
SbF4 (P21/c) -2.380, +40
Sb11F43 (P21/c) -2.383, +50
VSb2F12 (P-1) -2.491, +70
Sb4F15 (Pca21) -2.388, +70
VF5 (Pnma) -2.573, +76
VF5 (Pnma) -2.565, +84
VF5 (P212121) -2.565, +84
V2F7 (C2/c) -2.878, +91
Sb2F7 (P21/m) -2.396, +104
V2F7 (C2/c) -2.861, +108
V2F9 (P63/mcm) -2.623, +114
V2F9 (P63/mcm) -2.613, +124
CeVF6 (C2/m) -3.669, +131
VF5 (Pnma) -2.515, +134
SbF3 (Ama2) -2.393, +210
SbF3 (Pnma) -2.383, +220
SbF3 (Pna21) -2.380, +223
SbF6 (P212121) -1.904, +307
V2F5 (C2/c) -2.980, +355
CeV2F8 (C2/m) -3.392, +356
Sb2F13 (P-1) -1.749, +427
CeVF5 (C2/c) -3.659, +443
VF2 (P42/mnm) -2.909, +701
VF2 (Pbcn) -2.897, +713
F2 (C2/c) 0.000, +1688
F2 (Cmce) 0.001, +1689
F2 (C2/m) 0.002, +1690
Sb (R-3m) 0.000, +5345
Sb (Pm-3m) 0.044, +5389
Sb (Pmma) 0.044, +5389
VSb4 (C2/c) 0.022, +5789
VSb2 (C2/m) -0.182, +5866
VSb2 (I4/mcm) -0.157, +5891
VSb2 (Pnnm) -0.045, +6003
V3Sb4 (C2/m) -0.180, +6069
VSb (Pnma) -0.182, +6218
VSb (P63/mmc) -0.102, +6297
V5Sb4 (I4/m) -0.212, +6304
V3Sb2 (R-3m) -0.225, +6385
V4Sb3 (C2/m) -0.137, +6413
V4Sb3 (Cmcm) -0.099, +6451
V5Sb3 (Pnma) -0.141, +6522
V2Sb (I4/mmm) -0.193, +6558
CeVSb3 (Pbcm) -0.684, +6578
V3Sb (Pm-3n) -0.301, +6626
Ce2Sb5 (P21/m) -0.838, +6643
CeSb2 (Cmce) -0.989, +6848
CeSb2 (Pnma) -0.978, +6858
CeSb2 (I41/a) -0.958, +6879
CeSb2 (P4/nmm) -0.888, +6949
Ce3VSb5 (P63/mcm) -0.976, +7095
Ce3Sb4 (I-43d) -1.108, +7441
V (Im-3m) 0.000, +7453
CeSb (Fm-3m) -1.395, +7687
V (Fm-3m) 0.234, +7688
V (P63/mmc) 0.262, +7716
Ce4Sb3 (I-43d) -1.254, +8362
Ce5Sb3 (P63/mcm) -1.133, +8883
Ce5Sb3 (Pnma) -1.095, +8922
Ce2Sb (I4/mmm) -1.025, +9303
Ce3Sb (P42/n) -0.733, +10218
Ce3Sb (Pm-3m) -0.696, +10255
Ce7Sb (Fm-3m) -0.309, +11576
Ce (C2/m) 0.000, +12820
Ce (Fm-3m) 0.000, +12820
Ce (P63/mmc) 0.003, +12822

## The polymorphs against temperature

A polymorph is one ordered structure, or one framework with all its orderings, and states of nearly the same structure count as one. Its free energy is its static energy, with the free energy of its own orderings if it has any, plus harmonic vibrations, which for a framework are interpolated between those of up to three orderings. The symmetry copies of a framework's lowest ordering don't count as entropy in it, though some may remain where its symmetry wasn't found. Polymorphs don't mix: at each temperature the crystal takes the one of lowest free energy. The harmonic estimate flatters floppy frameworks, above all when hot, and knows nothing of melting. Orderings are worked out for only a few frameworks at most, so any other polymorph has no entropy of mixing, and its free energy is an upper bound.

The polymorphs in order of free energy at 300 K, with the space group (at a tolerance of its own, so it can differ from the other tables') and the volume in Å³/atom of the lowest state, and the energy in meV per atom above the products: static, and then the free energy at 100, 300, 600 and 900 K:
S1, P1, 14.02: +2.5; +3.7, +3.0, +24.6, +109.4
F1, P1, 14.05: +4.8; +5.3, +3.6, +23.4, +106.5 (orderings of one framework)
S6, Pc, 13.95: +6.2; +7.2, +6.0, +26.9, +111.1
S9, P1, 14.26: +8.0; +8.4, +6.2, +25.4, +107.8
F2, P-1, 14.47: +6.0; +7.5, +6.6, +27.9, +112.5 (orderings of one framework)
S11, P1, 14.62: +8.3; +8.8, +7.1, +27.1, +110.3
F3, P1, 14.22: +7.9; +8.4, +7.2, +27.9, +111.7 (orderings of one framework)
S17, Cc, 14.11: +9.5; +9.7, +7.4, +26.4, +108.6
S8, P1, 14.48: +8.0; +8.9, +7.7, +28.5, +112.5
S10, P1, 14.21: +8.0; +9.1, +8.1, +29.1, +113.3
S12, P1, 14.00: +9.0; +9.9, +8.4, +28.6, +112.1
S18, P1, 14.17: +9.6; +10.3, +8.6, +28.6, +111.7
S15, P1, 14.13: +9.2; +10.2, +8.8, +29.3, +113.1
S37, P1, 14.41: +12.2; +12.3, +9.6, +28.1, +109.8
S48, P1, 14.82: +12.9; +13.2, +10.4, +28.8, +110.5
S64, P1, 15.80: +14.9; +15.8, +14.2, +34.5, +118.0
S155, P1, 14.18: +19.7; +20.3, +19.2, +40.1, +124.2
S131, P1, 14.27: +18.7; +20.1, +19.6, +41.6, +126.8 (vibrations borrowed from the most alike state)

Would CeV3SbF20 split into other compounds? At each temperature in K, its lowest polymorph, that polymorph's free energy in meV per atom above the products', so that it splits where this is positive, and the reaction:

The products are the lowest mixture of the competing phases at each temperature, as ordered harmonic solids or ideal gases at 1 bar. There are no liquids, so a temperature at which a gas appears is rough. They form no solid solutions, which flatters a hot crystal. Nothing here says how fast it would split. Among the products at 0 K, SbF5 came from a known structure with an element swapped.

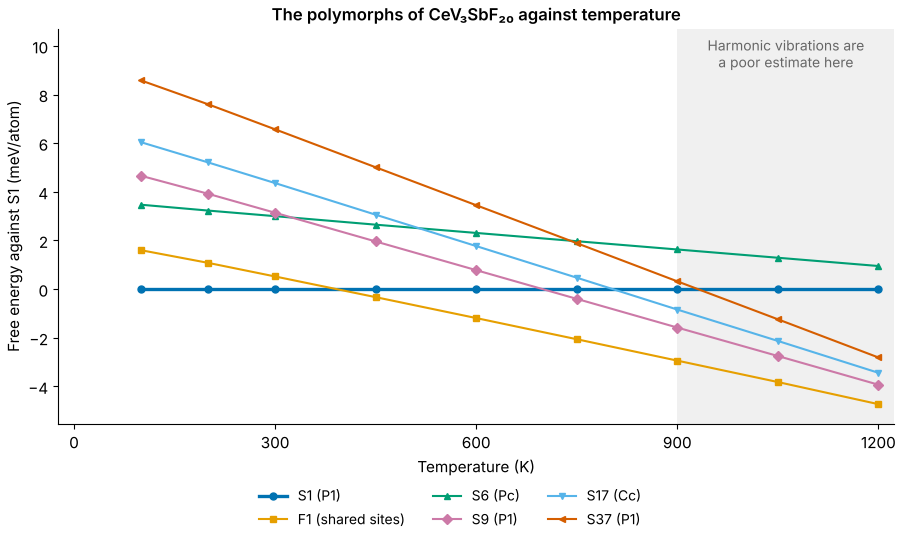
The free energies of the 6 polymorphs that come nearest to the lowest at some temperature up to 900 K, each with harmonic vibrations and any orderings of its own. The lowest is S1 from 100 to 300 K and F1 from 450 to 900 K. The next is F1 at 300 K, 0.5 meV/atom higher, and S9 at 900 K, 1.4 meV/atom higher.

